# Thermal conductivity of the lattice: LiScAlPbBr9, polymorph F1

The DFT runs are in VASP (r²SCAN+rVV10).

The nominal charges in LiScAlPbBr9 are Li +1, Sc +3, Al +3, Pb +2 and Br -1.

The phonons here are calculated in the learned interatomic potential that was used for the structure search.

Phonons carry heat in two ways. Each mode travels as a particle until it is scattered, which gives κ = Σ c·v·v·τ/V from its heat capacity c, group velocity v and lifetime τ. Where branches lie closer together than their widths, heat also passes between them like a wave. That second part, the coherence, comes from the terms of the Green–Kubo formula that join two different branches at one wave vector, each weighted by a Lorentzian of their difference in frequency with the sum of their widths. It is negligible in simple crystals, but its share grows with temperature, and it can dominate in large or soft cells. Both need the modes' widths, and so the cubic part of the energy.

Polymorph F1's values are those of ordering F1-1 (P1, 52 atoms) alone. It stands for 100% of the weight at 300 K, which is its own and that of any other orderings that weren't calculated and are assigned to it. It is periodic, so disorder among the sites isn't included.

## Polymorph F1

The structure (26 atoms in the primitive cell) is at rest in the potential, and its harmonic constants come from a supercell of 1404 atoms.

### How anharmonic it is

Six supercells were drawn at each temperature from the harmonic phonons' own distribution of displacements, with zero-point motion and without modes under 0.3 THz. The measure is the rms of the force that the harmonic constants miss, over the rms of the whole force. The test's supercell is smaller than the phonons', and has harmonic constants of its own. Perturbation theory is taken here to be rough where that passes 0.4.

| T (K) | All atoms | Li | Al | Sc | Br | Pb |
| --- | --- | --- | --- | --- | --- | --- |
| 100 | 0.209 | 0.350 | 0.186 | 0.153 | 0.224 | 0.221 |
| 300 | 0.667 | 0.958 | 0.275 | 0.238 | 0.651 | 0.310 |
| 600 | 0.440 | 0.719 | 0.349 | 0.332 | 0.451 | 0.408 |

### Third-order force constants

Each atom of the primitive cell was moved by ±0.03 Å along each axis, together with each atom within 7.01 Å of it, in a supercell of 130 atoms. That took 44,496 supercells. From the force F on a third atom, Φ = −[F(+,+) − F(+,−) − F(−,+) + F(−,−)]/(4h²), where h is the step. The constants were kept for the 29,588 ordered sets of three atoms, the first in the primitive cell, that all lie within that range of one another. They should not depend on the order of the three, and averaging over the orders changed them by 0.87%. They should also sum to zero over any one atom, since moving the whole crystal costs nothing. The cut-off breaks that rule slightly, and restoring it changed them by 0.68%.

### Widths

A mode decays into two others, or merges with one, at a rate given by the golden rule, and its width is that rate over 2π. The sum runs over a mesh of 256 wave vectors, of which 132 are distinct, with tetrahedra for the conservation of energy. Natural isotopes add a width that doesn't depend on temperature. Widths here are full widths in THz, and a lifetime is τ = 1/(2π × width). These are the optical modes at Γ. The rule fails for a mode that is wider than its frequency, and overstates the isotopes' width in a flat branch. No separate long-range electric term is added to the phonons, so the splitting of longitudinal from transverse optical modes is missing at Γ and rough near it.

| Mode | THz | Width at 100 K | 300 K | 600 K | From isotopes | Lifetime at 300 K (ps) |
| --- | --- | --- | --- | --- | --- | --- |
| 4 | 0.57 | 0.0411 | 0.1264 | 0.2537 | 0.0000 | 1.26 |
| 5 | 0.65 | 0.0120 | 0.0373 | 0.0748 | 0.0000 | 4.27 |
| 6 | 0.73 | 0.0181 | 0.0581 | 0.1172 | 0.0000 | 2.74 |
| 7 | 0.83 | 0.0185 | 0.0594 | 0.1198 | 0.0001 | 2.67 |
| 8 | 0.85 | 0.0137 | 0.0438 | 0.0883 | 0.0001 | 3.63 |
| 9 | 0.97 | 0.0170 | 0.0534 | 0.1072 | 0.0001 | 2.98 |
| 10 | 1.06 | 0.0177 | 0.0574 | 0.1159 | 0.0001 | 2.77 |
| 11 | 1.13 | 0.0155 | 0.0487 | 0.0979 | 0.0002 | 3.25 |
| 12 | 1.27 | 0.0201 | 0.0637 | 0.1282 | 0.0001 | 2.49 |
| 13 | 1.35 | 0.0311 | 0.0967 | 0.1943 | 0.0001 | 1.64 |
| 14 | 1.40 | 0.0238 | 0.0740 | 0.1488 | 0.0002 | 2.14 |
| 15 | 1.45 | 0.0226 | 0.0725 | 0.1461 | 0.0003 | 2.18 |
| 16 | 1.48 | 0.0257 | 0.0818 | 0.1647 | 0.0002 | 1.94 |
| 17 | 1.56 | 0.0249 | 0.0799 | 0.1609 | 0.0004 | 1.98 |
| 18 | 1.73 | 0.0273 | 0.0871 | 0.1754 | 0.0003 | 1.82 |
| 19 | 1.80 | 0.0319 | 0.1007 | 0.2028 | 0.0004 | 1.57 |
| 20 | 1.89 | 0.0332 | 0.1060 | 0.2135 | 0.0005 | 1.49 |
| 21 | 1.96 | 0.0480 | 0.1599 | 0.3238 | 0.0004 | 0.993 |
| 22 | 2.01 | 0.0228 | 0.0737 | 0.1487 | 0.0004 | 2.15 |
| 23 | 2.04 | 0.0446 | 0.1604 | 0.3292 | 0.0005 | 0.989 |
| 24 | 2.06 | 0.0146 | 0.0492 | 0.0997 | 0.0006 | 3.20 |
| 25 | 2.17 | 0.0482 | 0.1708 | 0.3493 | 0.0015 | 0.923 |
| 26 | 2.20 | 0.0526 | 0.1670 | 0.3366 | 0.0007 | 0.949 |
| 27 | 2.23 | 0.0421 | 0.1468 | 0.2985 | 0.0012 | 1.08 |
| 28 | 2.29 | 0.0329 | 0.1015 | 0.2035 | 0.0009 | 1.56 |
| 29 | 2.34 | 0.0388 | 0.1232 | 0.2482 | 0.0012 | 1.28 |
| 30 | 2.36 | 0.0340 | 0.1059 | 0.2128 | 0.0011 | 1.49 |
| 31 | 2.56 | 0.0445 | 0.1356 | 0.2717 | 0.0042 | 1.14 |
| 32 | 2.67 | 0.0305 | 0.0940 | 0.1885 | 0.0013 | 1.67 |
| 33 | 2.92 | 0.0356 | 0.1206 | 0.2449 | 0.0008 | 1.31 |
| 34 | 2.94 | 0.0375 | 0.1166 | 0.2342 | 0.0012 | 1.35 |
| 35 | 3.00 | 0.0408 | 0.1276 | 0.2567 | 0.0015 | 1.23 |
| 36 | 3.03 | 0.0454 | 0.1390 | 0.2789 | 0.0022 | 1.13 |
| 37 | 3.08 | 0.0389 | 0.1277 | 0.2581 | 0.0017 | 1.23 |
| 38 | 3.16 | 0.0350 | 0.1089 | 0.2188 | 0.0013 | 1.44 |
| 39 | 3.18 | 0.0412 | 0.1376 | 0.2787 | 0.0051 | 1.11 |
| 40 | 3.19 | 0.0520 | 0.1878 | 0.3832 | 0.0020 | 0.839 |
| 41 | 3.30 | 0.0293 | 0.0903 | 0.1813 | 0.0012 | 1.74 |
| 42 | 3.31 | 0.0355 | 0.1118 | 0.2251 | 0.0011 | 1.41 |
| 43 | 3.35 | 0.0320 | 0.1019 | 0.2053 | 0.0024 | 1.53 |
| 44 | 3.41 | 0.0223 | 0.0739 | 0.1499 | 0.0035 | 2.06 |
| 45 | 3.47 | 0.0386 | 0.1135 | 0.2267 | 0.0101 | 1.29 |
| 46 | 3.55 | 0.0385 | 0.1164 | 0.2332 | 0.0019 | 1.35 |
| 47 | 3.63 | 0.0343 | 0.1035 | 0.2074 | 0.0071 | 1.44 |
| 48 | 3.67 | 0.0558 | 0.1743 | 0.3503 | 0.0035 | 0.895 |
| 49 | 3.71 | 0.0356 | 0.1064 | 0.2129 | 0.0099 | 1.37 |
| 50 | 3.89 | 0.0729 | 0.2392 | 0.4836 | 0.0000 | 0.665 |
| 51 | 3.96 | 0.0973 | 0.3129 | 0.6312 | 0.0086 | 0.495 |
| 52 | 4.02 | 0.0475 | 0.1550 | 0.3138 | 0.0052 | 0.993 |
| 53 | 4.11 | 0.0771 | 0.2567 | 0.5196 | 0.0055 | 0.607 |
| 54 | 4.17 | 0.0633 | 0.1957 | 0.3931 | 0.0043 | 0.796 |
| 55 | 4.20 | 0.0560 | 0.1731 | 0.3480 | 0.0024 | 0.907 |
| 56 | 4.35 | 0.0707 | 0.2090 | 0.4180 | 0.0020 | 0.754 |
| 57 | 4.95 | 0.3634 | 1.0787 | 2.1584 | 0.0000 | 0.148 |
| 58 | 5.06 | 0.0385 | 0.1196 | 0.2406 | 0.0155 | 1.18 |
| 59 | 5.21 | 0.1193 | 0.3607 | 0.7233 | 0.0158 | 0.423 |
| 60 | 5.85 | 0.2257 | 0.7022 | 1.4153 | 0.2670 | 0.164 |
| 61 | 5.96 | 0.3473 | 0.9872 | 1.9671 | 0.1348 | 0.142 |
| 62 | 6.36 | 0.0405 | 0.1129 | 0.2253 | 0.0472 | 0.995 |
| 63 | 6.37 | 0.0580 | 0.1565 | 0.3105 | 0.0224 | 0.889 |
| 64 | 7.02 | 0.2045 | 0.6352 | 1.2801 | 0.1803 | 0.195 |
| 65 | 7.26 | 0.0942 | 0.2526 | 0.4997 | 0.0038 | 0.621 |
| 66 | 7.44 | 0.2760 | 0.8342 | 1.6745 | 0.0075 | 0.189 |
| 67 | 7.55 | 0.0841 | 0.2258 | 0.4468 | 0.0014 | 0.701 |
| 68 | 7.60 | 0.1877 | 0.5517 | 1.1021 | 0.0134 | 0.282 |
| 69 | 8.10 | 0.3385 | 0.9283 | 1.8396 | 0.2873 | 0.131 |
| 70 | 8.63 | 0.1021 | 0.2487 | 0.4858 | 0.0003 | 0.639 |
| 71 | 8.73 | 0.1047 | 0.2696 | 0.5302 | 0.0015 | 0.587 |
| 72 | 9.43 | 0.4314 | 1.0617 | 2.0741 | 0.6810 | 0.0913 |
| 73 | 11.60 | 0.0488 | 0.1479 | 0.2974 | 0.0027 | 1.06 |
| 74 | 11.88 | 0.1241 | 0.3537 | 0.7053 | 0.0015 | 0.448 |
| 75 | 12.17 | 0.0202 | 0.0599 | 0.1197 | 0.0000 | 2.66 |
| 76 | 12.48 | 0.0552 | 0.1447 | 0.2844 | 0.0027 | 1.08 |
| 77 | 12.66 | 0.0674 | 0.1748 | 0.3429 | 0.0026 | 0.897 |
| 78 | 12.94 | 0.0494 | 0.1108 | 0.2132 | 0.0000 | 1.44 |

Over the whole mesh at 300 K, with the branches numbered by frequency and the means weighted by heat capacity:

| Branch | Mean THz | Heat capacity (kJ/(m³ K)) | Mean speed (km/s) | Mean width (THz) | Particle conductivity (mW/(m K)) |
| --- | --- | --- | --- | --- | --- |
| 1 | 0.54 | 17.1 | 0.748 | 0.0362 | 26.3 |
| 2 | 0.61 | 17.3 | 0.690 | 0.0345 | 30.9 |
| 3 | 0.70 | 17.3 | 0.649 | 0.0424 | 26.0 |
| 4 | 0.77 | 17.3 | 0.547 | 0.0473 | 11.6 |
| 5 | 0.84 | 17.3 | 0.414 | 0.0480 | 5.6 |
| 6 | 0.90 | 17.3 | 0.373 | 0.0494 | 3.6 |
| 7 | 0.97 | 17.3 | 0.355 | 0.0456 | 3.4 |
| 8 | 1.02 | 17.3 | 0.374 | 0.0497 | 3.4 |
| 9 | 1.09 | 17.3 | 0.330 | 0.0500 | 2.7 |
| 10 | 1.14 | 17.3 | 0.345 | 0.0566 | 2.6 |
| 11 | 1.20 | 17.3 | 0.284 | 0.0605 | 1.7 |
| 12 | 1.26 | 17.3 | 0.322 | 0.0672 | 1.9 |
| 13 | 1.33 | 17.3 | 0.256 | 0.0786 | 1.1 |
| 14 | 1.40 | 17.3 | 0.315 | 0.0861 | 1.5 |
| 15 | 1.45 | 17.3 | 0.247 | 0.0955 | 0.8 |
| 16 | 1.52 | 17.3 | 0.225 | 0.0815 | 0.7 |
| 17 | 1.57 | 17.3 | 0.198 | 0.0815 | 0.5 |
| 18 | 1.68 | 17.3 | 0.188 | 0.0860 | 0.5 |
| 19 | 1.74 | 17.2 | 0.202 | 0.0913 | 0.5 |
| 20 | 1.83 | 17.2 | 0.265 | 0.0996 | 1.0 |
| 21 | 1.92 | 17.2 | 0.149 | 0.1124 | 0.2 |
| 22 | 1.98 | 17.2 | 0.167 | 0.0885 | 0.4 |
| 23 | 2.05 | 17.2 | 0.156 | 0.1053 | 0.3 |
| 24 | 2.11 | 17.2 | 0.167 | 0.1198 | 0.3 |
| 25 | 2.17 | 17.2 | 0.164 | 0.1438 | 0.2 |
| 26 | 2.22 | 17.2 | 0.129 | 0.1380 | 0.2 |
| 27 | 2.25 | 17.2 | 0.143 | 0.1499 | 0.2 |
| 28 | 2.29 | 17.2 | 0.145 | 0.1282 | 0.2 |
| 29 | 2.34 | 17.2 | 0.162 | 0.1172 | 0.3 |
| 30 | 2.41 | 17.1 | 0.132 | 0.1037 | 0.2 |
| 31 | 2.53 | 17.1 | 0.132 | 0.1320 | 0.1 |
| 32 | 2.67 | 17.1 | 0.204 | 0.1005 | 0.6 |
| 33 | 2.79 | 17.1 | 0.305 | 0.1338 | 0.8 |
| 34 | 2.86 | 17.1 | 0.254 | 0.1220 | 0.7 |
| 35 | 2.96 | 17.0 | 0.148 | 0.1246 | 0.2 |
| 36 | 3.02 | 17.0 | 0.123 | 0.1531 | 0.1 |
| 37 | 3.06 | 17.0 | 0.126 | 0.1103 | 0.2 |
| 38 | 3.15 | 17.0 | 0.089 | 0.1210 | 0.1 |
| 39 | 3.19 | 17.0 | 0.097 | 0.1202 | 0.1 |
| 40 | 3.23 | 17.0 | 0.104 | 0.1038 | 0.1 |
| 41 | 3.31 | 17.0 | 0.170 | 0.1193 | 0.3 |
| 42 | 3.35 | 17.0 | 0.162 | 0.1146 | 0.3 |
| 43 | 3.40 | 16.9 | 0.172 | 0.1151 | 0.4 |
| 44 | 3.47 | 16.9 | 0.131 | 0.1238 | 0.2 |
| 45 | 3.53 | 16.9 | 0.220 | 0.1279 | 0.6 |
| 46 | 3.58 | 16.9 | 0.150 | 0.1495 | 0.2 |
| 47 | 3.63 | 16.9 | 0.096 | 0.1614 | 0.1 |
| 48 | 3.68 | 16.9 | 0.133 | 0.1643 | 0.1 |
| 49 | 3.73 | 16.9 | 0.128 | 0.1724 | 0.1 |
| 50 | 3.92 | 16.8 | 0.072 | 0.1806 | 0.0 |
| 51 | 3.97 | 16.8 | 0.132 | 0.1893 | 0.1 |
| 52 | 4.04 | 16.8 | 0.080 | 0.2700 | 0.0 |
| 53 | 4.12 | 16.7 | 0.104 | 0.1952 | 0.1 |
| 54 | 4.16 | 16.7 | 0.117 | 0.3272 | 0.1 |
| 55 | 4.22 | 16.7 | 0.149 | 0.2207 | 0.1 |
| 56 | 4.31 | 16.7 | 0.136 | 0.1841 | 0.1 |
| 57 | 4.99 | 16.5 | 0.135 | 0.5451 | 0.0 |
| 58 | 5.08 | 16.4 | 0.113 | 0.6607 | 0.0 |
| 59 | 5.22 | 16.4 | 0.141 | 0.4545 | 0.0 |
| 60 | 5.87 | 16.1 | 0.217 | 1.0641 | 0.1 |
| 61 | 6.02 | 16.1 | 0.414 | 1.2239 | 0.2 |
| 62 | 6.34 | 15.9 | 0.052 | 0.1519 | 0.0 |
| 63 | 6.36 | 15.9 | 0.042 | 0.2144 | 0.0 |
| 64 | 7.18 | 15.6 | 0.428 | 0.7610 | 0.2 |
| 65 | 7.31 | 15.5 | 0.416 | 0.6536 | 0.3 |
| 66 | 7.45 | 15.4 | 0.235 | 0.4126 | 0.1 |
| 67 | 7.59 | 15.4 | 0.468 | 0.3801 | 0.7 |
| 68 | 7.88 | 15.2 | 0.639 | 0.5381 | 1.4 |
| 69 | 8.07 | 15.1 | 0.679 | 0.9462 | 0.7 |
| 70 | 8.72 | 14.8 | 0.570 | 0.2510 | 1.5 |
| 71 | 8.98 | 14.7 | 0.348 | 0.3072 | 0.5 |
| 72 | 9.42 | 14.4 | 0.422 | 1.6140 | 0.1 |
| 73 | 11.63 | 13.1 | 0.168 | 0.2207 | 0.1 |
| 74 | 11.93 | 12.9 | 0.429 | 0.2289 | 0.8 |
| 75 | 12.25 | 12.7 | 0.223 | 0.1030 | 0.5 |
| 76 | 12.47 | 12.6 | 0.255 | 0.1034 | 0.6 |
| 77 | 12.72 | 12.4 | 0.287 | 0.1979 | 0.3 |
| 78 | 13.04 | 12.2 | 0.278 | 0.2129 | 0.4 |

The heat capacity comes to 1.28 MJ/(m³ K), and the last column to 0.143 W/(m K). The mean mode moves at 0.25 km/s and has a width of 0.22 THz, against a mean spacing between branches of 13.14/78 = 0.17 THz. Weighted by the particle conductivity, the median speed is 0.99 km/s, the median lifetime 5.1 ps and the median mean free path 5.1 nm.

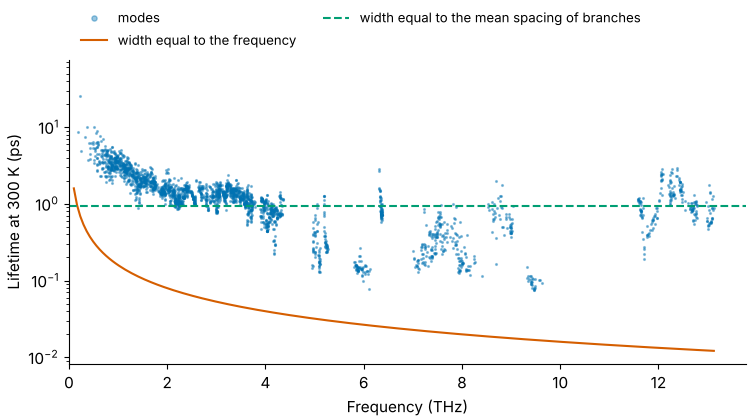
The lifetimes at 300 K of 2,500 modes of F1, picked at random from the mesh's distinct wave vectors. Modes below the dashed line overlap their neighbours, as do some above it where branches crowd. Below the solid line a mode would hardly oscillate, and none of those drawn lies there.

### The conductivity

Conductivities are in W/(m K). x, y and z are the Cartesian axes in which the conventional cell's unit vectors are a = (1.000, 0.002, 0.000), b = (0.039, 0.999, 0.000), c = (0.165, 0.101, 0.981).

| T (K) | xx | yy | zz | yz | xz | xy | Mean as particles | Mean between branches | Mean in total | Width ÷ frequency, capped at 100%, mean by heat capacity |
| --- | --- | --- | --- | --- | --- | --- | --- | --- | --- | --- |
| 50 | 1.160 | 0.919 | 0.669 | −0.099 | −0.008 | 0.048 | 0.887 | 0.028 | 0.916 | 0.7% |
| 100 | 0.625 | 0.473 | 0.365 | −0.062 | −0.002 | 0.026 | 0.423 | 0.065 | 0.488 | 1.7% |
| 150 | 0.475 | 0.351 | 0.288 | −0.055 | −0.001 | 0.021 | 0.282 | 0.090 | 0.372 | 2.6% |
| 200 | 0.406 | 0.296 | 0.255 | −0.052 | −0.001 | 0.018 | 0.213 | 0.106 | 0.319 | 3.5% |
| 300 | 0.342 | 0.247 | 0.229 | −0.051 | −0.001 | 0.015 | 0.143 | 0.129 | 0.272 | 5.3% |
| 400 | 0.313 | 0.226 | 0.219 | −0.050 | −0.001 | 0.013 | 0.108 | 0.145 | 0.252 | 7.1% |
| 500 | 0.297 | 0.215 | 0.216 | −0.050 | −0.001 | 0.012 | 0.087 | 0.156 | 0.243 | 8.8% |
| 600 | 0.288 | 0.211 | 0.216 | −0.049 | −0.001 | 0.011 | 0.072 | 0.166 | 0.238 | 10.6% |
| 750 | 0.281 | 0.208 | 0.218 | −0.049 | −0.002 | 0.010 | 0.058 | 0.178 | 0.235 | 13.3% |
| 900 | 0.277 | 0.209 | 0.220 | −0.048 | −0.002 | 0.010 | 0.048 | 0.187 | 0.235 | 15.9% |

At 300 K the principal values are 0.186, 0.287 and 0.345, and the terms between branches give 47% of the mean. From 300 to 600 K the mean goes as T to the power −0.19, where particles with a classical heat capacity would give −1. The value at 50 K hangs on few modes, and is the least sure.

With the heat capacity C, the mean conductivity gives the diffusivity κ/C, which sets how fast a change of temperature spreads, and the effusivity √(κC), which sets how much heat a surface takes up.

| T (K) | κ (W/(m K)) | C (MJ/(m³ K)) | Diffusivity (mm²/s) | Effusivity (W √s/(m² K)) |
| --- | --- | --- | --- | --- |
| 100 | 0.488 | 0.984 | 0.495 | 690 |
| 300 | 0.272 | 1.28 | 0.212 | 590 |
| 600 | 0.238 | 1.33 | 0.178 | 560 |

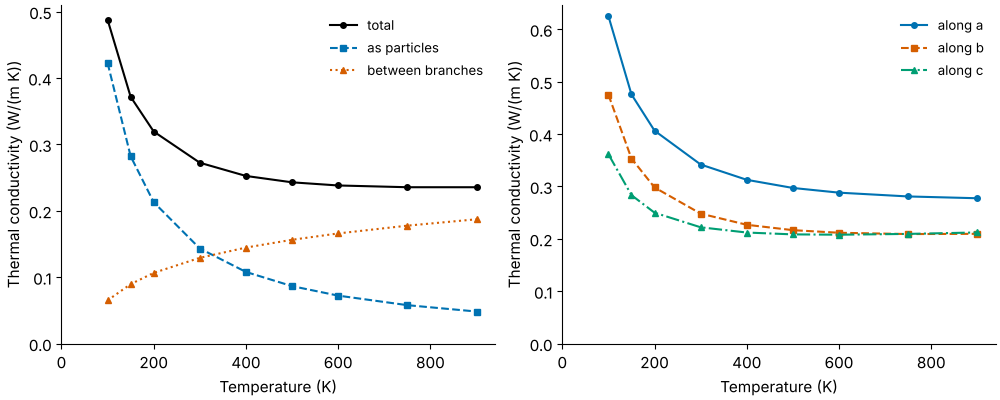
The lattice's thermal conductivity of F1, from the first run (on a mesh, with Lorentzian lines), as the mean over directions with its two parts (left), and in total along the conventional cell's axes (right).

### Which phonons carry it

| Frequency (THz) | Particle conductivity at 300 K (mW/(m K)) |
| --- | --- |
| 0.00 to 0.66 | 79.3 |
| 0.66 to 1.31 | 40.7 |
| 1.31 to 1.97 | 6.6 |
| 1.97 to 2.63 | 2.2 |
| 2.63 to 3.28 | 2.9 |
| 3.28 to 3.94 | 2.3 |
| 3.94 to 4.60 | 0.5 |
| 4.60 to 5.25 | 0.1 |
| 5.25 to 5.91 | 0.1 |
| 5.91 to 6.57 | 0.2 |
| 6.57 to 7.22 | 0.1 |
| 7.22 to 7.88 | 2.3 |
| 7.88 to 8.54 | 1.0 |
| 8.54 to 9.19 | 2.0 |
| 9.19 to 9.85 | 0.1 |
| 9.85 to 10.51 | 0.0 |
| 10.51 to 11.16 | 0.0 |
| 11.16 to 11.82 | 0.2 |
| 11.82 to 12.48 | 1.5 |
| 12.48 to 13.13 | 1.1 |

| Mean free path up to (nm) | Share of the particle conductivity |
| --- | --- |
| 0.12 | 1.0% |
| 0.24 | 3.4% |
| 0.48 | 8.6% |
| 0.96 | 16.6% |
| 1.9 | 28.8% |
| 3.9 | 43.3% |
| 7.7 | 60.9% |
| 15 | 77.0% |
| 31 | 90.9% |

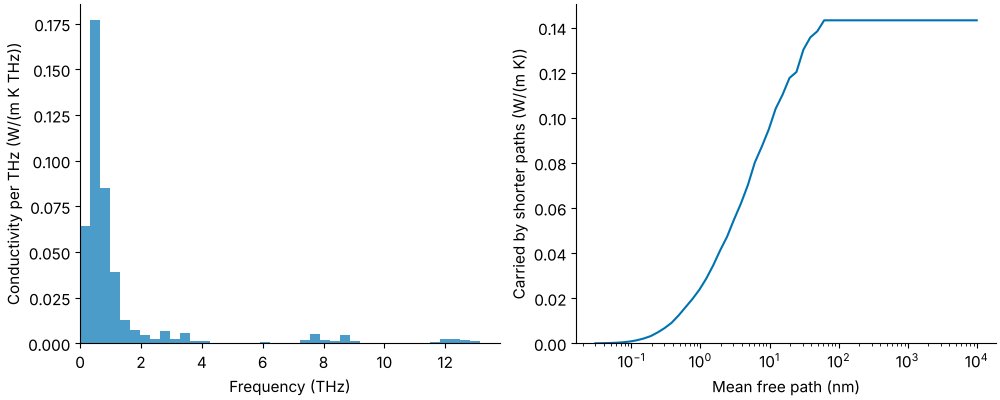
Which phonons of F1 carry the particle part of the conductivity at 300 K, by frequency (left) and accumulated over mean free path (right). Half of it comes from under 0.6 THz, and half from paths shorter than 5.1 nm.

Walls a distance L apart add a rate of about v/L to each mode. This is the mean conductivity with them, taking the terms between branches as unchanged, beside that of an isotopically pure crystal.

| T (K) | Large crystal | L = 10 nm | L = 30 nm | L = 100 nm | L = 1,000 nm | No isotopes |
| --- | --- | --- | --- | --- | --- | --- |
| 100 | 0.488 | 0.238 | 0.321 | 0.401 | 0.474 | 0.491 |
| 300 | 0.272 | 0.220 | 0.243 | 0.260 | 0.271 | 0.273 |
| 600 | 0.238 | 0.220 | 0.229 | 0.235 | 0.238 | 0.238 |

### Convergence

At 300 K, as means over directions in W/(m K):

| Run | Wave vectors | Range of the constants (Å) | As particles | Between branches | Total |
| --- | --- | --- | --- | --- | --- |
| Main | 256 | 7.01 | 0.143 | 0.129 | 0.272 |
| Coarser mesh | 90 | 7.01 | 0.126 | 0.130 | 0.256 |
| Coarser mesh and shorter range | 90 | 5.75 | 0.114 | 0.132 | 0.246 |

The bar below also uses the test against r²SCAN+rVV10 that was made for the thermal expansion, in which the potential's harmonic forces were 1.00 times DFT's, and its anharmonic ones 1.00 times.

The runs' differences give an error bar on the mean at 300 K. Where the finer mesh gives more, what a mesh misses is taken to go as its spacing. The particle part goes as the harmonic constants to the power 3.5, over the square of the cubic ones, and the coherence roughly as the root of the harmonic ones. Scaling each set to match DFT's forces gives the last two rows.

| Source | Arithmetic | Change (W/(m K)) |
| --- | --- | --- |
| Mesh, carried on to an endless one | (0.272 − 0.256)/(∛(256/90) − 1) | 0.038 |
| Range of the constants | 0.246 − 0.256 | −0.010 |
| The potential against DFT, in the particle part | 0.143 × (1.00²/1.00^3.5 − 1) | 0.000 |
| The potential against DFT, in the coherence | 0.129 × (1/√1.00 − 1) | 0.000 |

The root of the sum of their squares is 0.039 W/(m K).

A finite mesh misses the longest sound waves, and relaxation times treat collisions that keep the crystal momentum as if they resisted the flow. Both tend to make the value too low, and leaving out four-phonon scattering and defects makes it too high.

## The polymorph's values

At 300 K the mean is 0.27 ± 0.04 W/(m K). That bar is the mean's alone, and covers the mesh and the range of the third-order constants, and the potential's difference from DFT. It doesn't cover the harmonic supercell's size, four-phonon scattering, the shift of frequencies with temperature or defects, which may matter more.

At 300 K F1 conducts 0.342, 0.248 and 0.222 W/(m K) along its conventional axes a, b and c. Half of its particle part comes from mean free paths under 5.1 nm, and grains of 30 nm would bring the mean down to 0.243 W/(m K).

With the force constants interpolated between the supercell's own wave vectors, F1 has imaginary modes down to 0.07i THz, which are left out of any sum that meets them. At q = (0, 0, −1/6) in the primitive cell's reciprocal axes, interpolation gives 0.07i THz, and a supercell that holds that wave vector gives 0.12 THz. So that mode is an artefact of the interpolation. In F1 67% of the rms force at 300 K isn't harmonic, so its values at that temperature and above are rough. No separate long-range electric term is added to the phonons, so the splitting of longitudinal from transverse optical modes is missing at Γ and rough near it. The values are for a perfect crystal, and assume that the phase survives at each temperature.




Further known sources of error: the mesh of k-points or wave vectors.